# Isotope shifts of the vibrations: TlPd2Cl5, polymorph S1

The nominal charges in TlPd2Cl5 are Tl +1, Pd +2 and Cl -1.

The state of this polymorph that was run is S3.

The modes are from r²SCAN+rVV10, in our DFT code.

Changing an isotope changes the masses and leaves the force constants alone, so the shifts show which atoms each line belongs to. The dynamical matrix was built again from the force constants that were calculated for the vibrations at Γ, with each of the elements below in turn given another mass, and modes were paired by the overlap of their eigenvectors. A star marks a pair whose squared overlap is under 0.7, where the new mass mixes neighbouring modes and the shift means little. The masses are physical constants.

| Element | Usual mass (amu) | Substituted mass (amu) |
| --- | --- | --- |
| Cl | 35.450 | 36.966 |

| cm⁻¹ | Symmetry | Cl's share (%), and shift with ³⁷Cl (cm⁻¹) |
| --- | --- | --- |
| 28.8 | Ag | 2, -0.01 |
| 30.6 | Au | 15, -0.10 |
| 31.2 | Ag | 13, -0.09 |
| 38.6 | Ag | 7, -0.06 |
| 38.7 | Au | 15, -0.12 |
| 52.6 | Ag | 52, -0.58 |
| 55.0 | Au | 14, -0.16 |
| 55.8 | Ag | 36, -0.42 |
| 73.5 | Ag | 54, -0.84 |
| 81.4 | Au | 83, -1.40 |
| 84.6 | Ag | 61, -1.11 |
| 89.6 | Ag | 43, -0.79 |
| 92.8 | Au | 71, -1.38 |
| 98.1 | Ag | 38, -0.80 |
| 99.7 | Au | 95, -1.96 |
| 111.0 | Ag | 74, -1.72 |
| 117.5 | Au | 70, -1.74 |
| 123.9 | Au | 27, -0.69 |
| 127.4 | Ag | 65, -1.72 |
| 132.7 | Au | 64, -1.70 |
| 133.6 | Ag | 72, -1.99 |
| 145.6 | Ag | 65, -1.95 |
| 152.1 | Au | 39, -1.25 |
| 164.2 | Au | 89, -3.04 |
| 169.8 | Ag | 90, -3.18 |
| 171.8 | Au | 89, -3.19 |
| 183.1 | Ag | 87, -3.29 |
| 198.0 | Au | 95, -3.91 |
| 198.7 | Ag | 96, -3.95 |
| 259.3 | Au | 98, -5.25 |
| 262.3 | Ag | 97, -5.27 |
| 267.9 | Au | 97, -5.41 |
| 268.8 | Ag | 96, -5.37 |
| 285.3 | Ag | 89, -5.27 |
| 285.5 | Au | 82, -4.88 |
| 297.6 | Au | 97, -5.98 |
| 307.6 | Ag | 90, -5.81 |
| 310.6 | Au | 70, -4.47 |
| 313.2 | Ag | 73, -4.64 |
| 319.0 | Ag | 66, -4.29 |
| 323.4 | Au | 73, -4.82 |
| 329.6 | Au | 62, -4.20 |
| 331.3 | Ag | 68, -4.64 |
| 336.9 | Au | 66, -4.57 |
| 338.1 | Ag | 65, -4.52 |

For a small change of mass, or a mode that the element dominates, and unless the mode mixes with a near one of its own symmetry, a shift is close to ω[√(1 − s(1 − m/m′)) − 1], where m and m′ are the two masses and s is the element's share of the kinetic energy. That is exact for a diatomic molecule, and for any mode to first order in the change of mass. For the mode at 298 cm⁻¹ (Au) with ³⁷Cl that is 297.6 × [√(1 − 0.970 × 0.0410) − 1] = -5.98 cm⁻¹, against -5.98 from the whole matrix. The shifts are harmonic, and leave out the change of volume and the disorder of a mixture of isotopes.

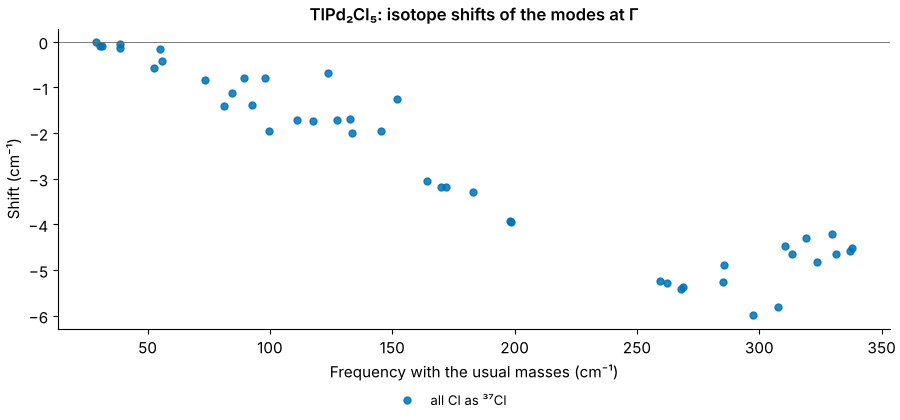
How far each real mode at Γ of polymorph S1 of TlPd2Cl5 moves when all atoms of one element are given another isotope's mass.
